# Piezoelectricity, polarisation and second harmonics: Si3Sn2Se9O, polymorph F2

The nominal charges in Si3Sn2Se9O are Si +4, Sn +4, Se -2 and O -2.

The state of this polymorph that was run is F2-1.

## Strained cells

The point group 2 has no inversion centre, so a strain can polarise the crystal. The relaxed cell was strained in each of the six ways, in both senses, with the atoms held at their fractional places. Each cell gave its polarisation as a Berry phase, its stress and its forces, in r²SCAN+rVV10 in our DFT code, on a mesh of 4×4×2 k-points. Shears are engineering strains, and a positive stress is a tension. The phases are along the cell's three vectors, in cycles, and only their changes mean anything. For each cell our DFT code printed the axis, the mesh, and the electronic, ionic and total phases, and returned the stress in GPa, as xx, yy, zz, yz, xz and xy, and the forces in eV/Å:

```
strain xx +1%
b1 4×4×2 0.41440576 367.55069762 367.96510338
b2 4×4×2 0.00000000 376.00000000 376.00000000
b3 4×4×2 0.00000000 378.00000000 378.00000000
stress 1.1780 0.5105 0.3930 0.0000 0.1081 0.0000
O1 0.02721 0.00957 0.11225
O2 -0.07870 0.03966 -0.05925
O3 -0.02721 0.00957 -0.11225
O4 0.07870 0.03966 0.05925
Si1 -0.00613 -0.07616 -0.00896
Si2 0.00351 -0.07004 -0.00006
Si3 -0.13009 -0.17068 0.01830
Si4 0.00000 -0.04028 0.00000
Si5 0.01564 -0.08957 0.04654
Si6 -0.00675 -0.07519 -0.01314
Si7 0.13009 -0.17068 -0.01830
Si8 -0.00351 -0.07004 0.00006
Si9 0.00613 -0.07616 0.00896
Si10 0.00000 0.18293 0.00000
Si11 0.00675 -0.07519 0.01314
Si12 -0.01564 -0.08957 -0.04654
Se1 0.10423 0.03963 0.06265
Se2 -0.12658 0.04415 -0.06902
Se3 0.13501 0.02111 -0.00477
Se4 -0.16616 0.00937 -0.00833
Se5 0.07689 0.04478 0.06613
Se6 -0.08666 0.05092 -0.04437
Se7 0.13754 -0.00227 0.00256
Se8 -0.15481 0.02013 0.00372
Se9 -0.07130 0.03547 -0.05665
Se10 0.15673 0.03346 -0.00456
Se11 -0.13781 0.01547 0.00454
Se12 0.08731 0.04241 0.05648
Se13 -0.08159 0.03950 -0.06283
Se14 0.15054 0.01506 0.00696
Se15 -0.07749 0.02329 0.01311
Se16 0.09648 0.03646 0.06486
Se17 -0.09300 0.03896 -0.06665
Se18 0.17200 0.03276 0.00774
Se19 0.09300 0.03896 0.06665
Se20 -0.09648 0.03646 -0.06486
Se21 0.07749 0.02329 -0.01311
Se22 -0.15054 0.01506 -0.00696
Se23 0.08159 0.03950 0.06283
Se24 -0.08731 0.04241 -0.05648
Se25 0.13781 0.01547 -0.00454
Se26 -0.15673 0.03346 0.00456
Se27 0.07130 0.03547 0.05665
Se28 0.15481 0.02013 -0.00372
Se29 -0.13754 -0.00227 -0.00256
Se30 0.08666 0.05092 0.04437
Se31 -0.07689 0.04478 -0.06613
Se32 0.16616 0.00937 0.00833
Se33 -0.13501 0.02111 0.00477
Se34 0.12658 0.04415 0.06902
Se35 -0.10423 0.03963 -0.06265
Se36 -0.17200 0.03276 -0.00774
Sn1 -0.00620 -0.04760 0.00030
Sn2 -0.03186 -0.04379 -0.03956
Sn3 0.00783 -0.03875 0.01848
Sn4 0.00595 -0.04944 -0.00022
Sn5 -0.00595 -0.04944 0.00022
Sn6 -0.00783 -0.03875 -0.01848
Sn7 0.03186 -0.04379 0.03956
Sn8 0.00620 -0.04760 -0.00030

strain xx -1%
b1 4×4×2 0.44853271 367.55069758 367.99923028
b2 4×4×2 0.00000000 376.00000000 376.00000000
b3 4×4×2 0.00000000 378.00000000 378.00000000
stress -1.2321 -0.5509 -0.4172 0.0000 -0.1297 0.0000
O1 -0.03474 -0.01220 -0.12189
O2 0.07680 -0.04162 0.05914
O3 0.03474 -0.01220 0.12189
O4 -0.07680 -0.04162 -0.05914
Si1 0.00715 0.08524 0.01031
Si2 -0.00348 0.07837 -0.00130
Si3 0.13502 0.18656 -0.01855
Si4 0.00000 0.04691 0.00000
Si5 -0.02257 0.09797 -0.05047
Si6 0.00877 0.08404 0.01351
Si7 -0.13502 0.18656 0.01855
Si8 0.00348 0.07837 0.00130
Si9 -0.00715 0.08524 -0.01031
Si10 0.00000 -0.19480 0.00000
Si11 -0.00877 0.08404 -0.01351
Si12 0.02257 0.09797 0.05047
Se1 -0.10993 -0.04278 -0.06668
Se2 0.13532 -0.04887 0.07626
Se3 -0.14000 -0.02511 -0.00002
Se4 0.17252 -0.01279 0.01341
Se5 -0.08073 -0.04768 -0.07087
Se6 0.09101 -0.05342 0.04695
Se7 -0.14218 -0.00107 -0.00690
Se8 0.16066 -0.02506 -0.00008
Se9 0.07598 -0.03966 0.05965
Se10 -0.16329 -0.04063 0.00178
Se11 0.14273 -0.01936 0.00049
Se12 -0.09083 -0.04527 -0.06056
Se13 0.08600 -0.04153 0.06772
Se14 -0.15902 -0.02013 -0.01182
Se15 0.07655 -0.02556 -0.01031
Se16 -0.10201 -0.04010 -0.06941
Se17 0.09808 -0.04117 0.07352
Se18 -0.17691 -0.03728 -0.01195
Se19 -0.09808 -0.04117 -0.07352
Se20 0.10201 -0.04010 0.06941
Se21 -0.07655 -0.02556 0.01031
Se22 0.15902 -0.02013 0.01182
Se23 -0.08600 -0.04153 -0.06772
Se24 0.09083 -0.04527 0.06056
Se25 -0.14273 -0.01936 -0.00049
Se26 0.16329 -0.04063 -0.00178
Se27 -0.07598 -0.03966 -0.05965
Se28 -0.16066 -0.02506 0.00008
Se29 0.14218 -0.00107 0.00690
Se30 -0.09101 -0.05342 -0.04695
Se31 0.08073 -0.04768 0.07087
Se32 -0.17252 -0.01279 -0.01341
Se33 0.14000 -0.02511 0.00002
Se34 -0.13532 -0.04887 -0.07626
Se35 0.10993 -0.04278 0.06668
Se36 0.17691 -0.03728 0.01195
Sn1 0.00684 0.05477 0.00031
Sn2 0.03551 0.04816 0.04440
Sn3 -0.01015 0.04427 -0.01954
Sn4 -0.00715 0.05585 0.00003
Sn5 0.00715 0.05585 -0.00003
Sn6 0.01015 0.04427 0.01954
Sn7 -0.03551 0.04816 -0.04440
Sn8 -0.00684 0.05477 -0.00031

strain yy +1%
b1 4×4×2 0.43162989 367.55069765 367.98232754
b2 4×4×2 0.00000000 376.00000000 376.00000000
b3 4×4×2 0.00000000 378.00000000 378.00000000
stress 0.5170 0.6525 0.5166 0.0000 0.0033 0.0000
O1 0.02309 0.01343 0.09887
O2 -0.09735 -0.03085 0.03155
O3 -0.02309 0.01343 -0.09887
O4 0.09735 -0.03085 -0.03155
Si1 0.01319 -0.00259 -0.00573
Si2 -0.00891 0.00156 0.00683
Si3 -0.10546 -0.04820 0.02497
Si4 0.00000 0.00117 0.00000
Si5 -0.01777 0.07677 -0.12293
Si6 0.01259 -0.01069 0.01247
Si7 0.10546 -0.04820 -0.02497
Si8 0.00891 0.00156 -0.00683
Si9 -0.01319 -0.00259 0.00573
Si10 0.00000 -0.01085 0.00000
Si11 -0.01259 -0.01069 -0.01247
Si12 0.01777 0.07677 0.12293
Se1 0.02354 0.01045 0.04787
Se2 -0.00547 -0.03006 -0.05359
Se3 0.05053 -0.00257 -0.01969
Se4 -0.04304 -0.02059 0.02982
Se5 0.01735 0.02037 0.05126
Se6 -0.04404 0.03171 -0.05571
Se7 0.04879 -0.03035 -0.02922
Se8 -0.05469 -0.01198 0.02501
Se9 -0.02020 0.00492 -0.05752
Se10 0.05904 -0.04346 -0.04937
Se11 -0.05018 -0.01389 0.01746
Se12 0.02843 0.01921 0.05840
Se13 -0.02759 0.02359 -0.04799
Se14 0.03046 -0.00676 -0.01111
Se15 -0.05030 0.02303 0.00760
Se16 0.01794 0.00329 0.04877
Se17 -0.02634 0.02771 -0.02815
Se18 0.05619 -0.00172 -0.01753
Se19 0.02634 0.02771 0.02815
Se20 -0.01794 0.00329 -0.04877
Se21 0.05030 0.02303 -0.00760
Se22 -0.03046 -0.00676 0.01111
Se23 0.02759 0.02359 0.04799
Se24 -0.02843 0.01921 -0.05840
Se25 0.05018 -0.01389 -0.01746
Se26 -0.05904 -0.04346 0.04937
Se27 0.02020 0.00492 0.05752
Se28 0.05469 -0.01198 -0.02501
Se29 -0.04879 -0.03035 0.02922
Se30 0.04404 0.03171 0.05571
Se31 -0.01735 0.02037 -0.05126
Se32 0.04304 -0.02059 -0.02982
Se33 -0.05053 -0.00257 0.01969
Se34 0.00547 -0.03006 0.05359
Se35 -0.02354 0.01045 -0.04787
Se36 -0.05619 -0.00172 0.01753
Sn1 -0.03877 0.00275 0.03179
Sn2 0.01527 -0.00778 0.02732
Sn3 -0.01099 0.01233 -0.01515
Sn4 0.00984 -0.00480 -0.00212
Sn5 -0.00984 -0.00480 0.00212
Sn6 0.01099 0.01233 0.01515
Sn7 -0.01527 -0.00778 -0.02732
Sn8 0.03877 0.00275 -0.03179

strain yy -1%
b1 4×4×2 0.43145274 367.55069762 367.98215036
b2 4×4×2 0.00000000 376.00000000 376.00000000
b3 4×4×2 -0.00000000 378.00000000 378.00000000
stress -0.5438 -0.6700 -0.5430 0.0000 -0.0045 0.0000
O1 -0.02507 -0.01326 -0.10481
O2 0.10001 0.03343 -0.03606
O3 0.02507 -0.01326 0.10481
O4 -0.10001 0.03343 0.03606
Si1 -0.01383 0.00302 0.00652
Si2 0.00980 -0.00124 -0.00861
Si3 0.11024 0.04762 -0.02642
Si4 0.00000 -0.00055 0.00000
Si5 0.01910 -0.07912 0.12947
Si6 -0.01299 0.01183 -0.01411
Si7 -0.11024 0.04762 0.02642
Si8 -0.00980 -0.00124 0.00861
Si9 0.01383 0.00302 -0.00652
Si10 0.00000 0.01082 0.00000
Si11 0.01299 0.01183 0.01411
Si12 -0.01910 -0.07912 -0.12947
Se1 -0.02299 -0.00966 -0.04815
Se2 0.00332 0.03278 0.05746
Se3 -0.05355 0.00129 0.01836
Se4 0.04492 0.02013 -0.02903
Se5 -0.01727 -0.01941 -0.05235
Se6 0.04699 -0.03190 0.05751
Se7 -0.05150 0.02891 0.02961
Se8 0.05734 0.01070 -0.02511
Se9 0.02031 -0.00535 0.05815
Se10 -0.06158 0.04413 0.05219
Se11 0.05316 0.01297 -0.01584
Se12 -0.02861 -0.01905 -0.06024
Se13 0.02820 -0.02233 0.05025
Se14 -0.03348 0.00465 0.00977
Se15 0.05286 -0.02549 -0.00546
Se16 -0.01768 -0.00282 -0.04955
Se17 0.02502 -0.02699 0.02968
Se18 -0.05759 0.00124 0.01766
Se19 -0.02502 -0.02699 -0.02968
Se20 0.01768 -0.00282 0.04955
Se21 -0.05286 -0.02549 0.00546
Se22 0.03348 0.00465 -0.00977
Se23 -0.02820 -0.02233 -0.05025
Se24 0.02861 -0.01905 0.06024
Se25 -0.05316 0.01297 0.01584
Se26 0.06158 0.04413 -0.05219
Se27 -0.02031 -0.00535 -0.05815
Se28 -0.05734 0.01070 0.02511
Se29 0.05150 0.02891 -0.02961
Se30 -0.04699 -0.03190 -0.05751
Se31 0.01727 -0.01941 0.05235
Se32 -0.04492 0.02013 0.02903
Se33 0.05355 0.00129 -0.01836
Se34 -0.00332 0.03278 -0.05746
Se35 0.02299 -0.00966 0.04815
Se36 0.05759 0.00124 -0.01766
Sn1 0.04046 -0.00369 -0.03364
Sn2 -0.01701 0.00936 -0.02864
Sn3 0.01113 -0.01210 0.01660
Sn4 -0.01101 0.00521 0.00224
Sn5 0.01101 0.00521 -0.00224
Sn6 -0.01113 -0.01210 -0.01660
Sn7 0.01701 0.00936 0.02864
Sn8 -0.04046 -0.00369 0.03364

strain zz +1%
b1 4×4×2 0.44876452 367.55069762 367.99946214
b2 4×4×2 0.00000000 376.00000000 376.00000000
b3 4×4×2 -0.00000000 378.00000000 378.00000000
stress 0.3927 0.5100 1.1759 0.0000 -0.1193 0.0000
O1 -0.05740 -0.04006 0.07929
O2 -0.10706 -0.00966 0.00673
O3 0.05740 -0.04006 -0.07929
O4 0.10706 -0.00966 -0.00673
Si1 -0.01054 0.07449 0.00968
Si2 0.01210 0.06916 -0.00385
Si3 0.04888 0.08193 -0.00962
Si4 0.00000 0.04006 0.00000
Si5 -0.03298 0.17608 -0.09129
Si6 0.00639 0.06554 0.00268
Si7 -0.04888 0.08193 0.00962
Si8 -0.01210 0.06916 0.00385
Si9 0.01054 0.07449 -0.00968
Si10 0.00000 -0.17977 0.00000
Si11 -0.00639 0.06554 -0.00268
Si12 0.03298 0.17608 0.09129
Se1 -0.00019 -0.01814 0.16389
Se2 -0.01102 -0.02587 -0.07450
Se3 0.06279 -0.03650 -0.10103
Se4 -0.06259 -0.02742 0.08892
Se5 0.00615 -0.00658 0.13753
Se6 -0.00344 -0.03477 -0.14849
Se7 0.06386 -0.03552 -0.07075
Se8 -0.05823 -0.03836 0.09161
Se9 0.00884 -0.03443 -0.17633
Se10 0.04254 -0.05534 -0.08228
Se11 -0.06802 -0.04276 0.08634
Se12 0.00556 -0.02021 0.16154
Se13 0.00571 -0.00917 -0.13785
Se14 0.06894 -0.04066 -0.12664
Se15 -0.07632 -0.04274 0.11183
Se16 0.00643 -0.02111 0.13228
Se17 0.01547 0.00379 -0.15366
Se18 0.05698 -0.03163 -0.07212
Se19 -0.01547 0.00379 0.15366
Se20 -0.00643 -0.02111 -0.13228
Se21 0.07632 -0.04274 -0.11183
Se22 -0.06894 -0.04066 0.12664
Se23 -0.00571 -0.00917 0.13785
Se24 -0.00556 -0.02021 -0.16154
Se25 0.06802 -0.04276 -0.08634
Se26 -0.04254 -0.05534 0.08228
Se27 -0.00884 -0.03443 0.17633
Se28 0.05823 -0.03836 -0.09161
Se29 -0.06386 -0.03552 0.07075
Se30 0.00344 -0.03477 0.14849
Se31 -0.00615 -0.00658 -0.13753
Se32 0.06259 -0.02742 -0.08892
Se33 -0.06279 -0.03650 0.10103
Se34 0.01102 -0.02587 0.07450
Se35 0.00019 -0.01814 -0.16389
Se36 -0.05698 -0.03163 0.07212
Sn1 0.05413 0.02729 -0.02712
Sn2 -0.00330 0.04496 0.00225
Sn3 -0.00473 0.04968 -0.00151
Sn4 -0.01051 0.04788 0.01326
Sn5 0.01051 0.04788 -0.01326
Sn6 0.00473 0.04968 0.00151
Sn7 0.00330 0.04496 -0.00225
Sn8 -0.05413 0.02729 0.02712

strain zz -1%
b1 4×4×2 0.41454378 367.55069762 367.96524140
b2 4×4×2 0.00000000 376.00000000 376.00000000
b3 4×4×2 -0.00000000 378.00000000 378.00000000
stress -0.4174 -0.5500 -1.2299 0.0000 0.1399 0.0000
O1 0.05840 0.04322 -0.08074
O2 0.11265 0.01261 -0.01302
O3 -0.05840 0.04322 0.08074
O4 -0.11265 0.01261 0.01302
Si1 0.01177 -0.08274 -0.01111
Si2 -0.01313 -0.07664 0.00401
Si3 -0.05285 -0.09016 0.01572
Si4 0.00000 -0.04589 0.00000
Si5 0.03615 -0.19265 0.09050
Si6 -0.00610 -0.07274 -0.00413
Si7 0.05285 -0.09016 -0.01572
Si8 0.01313 -0.07664 -0.00401
Si9 -0.01177 -0.08274 0.01111
Si10 0.00000 0.19120 0.00000
Si11 0.00610 -0.07274 0.00413
Si12 -0.03615 -0.19265 -0.09050
Se1 0.00502 0.02236 -0.16916
Se2 0.00853 0.02841 0.07548
Se3 -0.06965 0.03945 0.10623
Se4 0.06809 0.02892 -0.09275
Se5 -0.00293 0.00986 -0.14019
Se6 0.00172 0.04103 0.15333
Se7 -0.06929 0.03668 0.07358
Se8 0.06368 0.04034 -0.09624
Se9 -0.01360 0.03872 0.18129
Se10 -0.04519 0.05757 0.08487
Se11 0.07452 0.04590 -0.08963
Se12 -0.00128 0.02483 -0.16743
Se13 -0.01024 0.01353 0.14264
Se14 -0.07794 0.04314 0.13620
Se15 0.08257 0.04710 -0.11805
Se16 -0.00248 0.02426 -0.13449
Se17 -0.02091 -0.00075 0.16027
Se18 -0.06094 0.03495 0.07752
Se19 0.02091 -0.00075 -0.16027
Se20 0.00248 0.02426 0.13449
Se21 -0.08257 0.04710 0.11805
Se22 0.07794 0.04314 -0.13620
Se23 0.01024 0.01353 -0.14264
Se24 0.00128 0.02483 0.16743
Se25 -0.07452 0.04590 0.08963
Se26 0.04519 0.05757 -0.08487
Se27 0.01360 0.03872 -0.18129
Se28 -0.06368 0.04034 0.09624
Se29 0.06929 0.03668 -0.07358
Se30 -0.00172 0.04103 -0.15333
Se31 0.00293 0.00986 0.14019
Se32 -0.06809 0.02892 0.09275
Se33 0.06965 0.03945 -0.10623
Se34 -0.00853 0.02841 -0.07548
Se35 -0.00502 0.02236 0.16916
Se36 0.06094 0.03495 -0.07752
Sn1 -0.06011 -0.02954 0.03190
Sn2 0.00331 -0.05124 -0.00190
Sn3 0.00442 -0.05542 0.00291
Sn4 0.01090 -0.05365 -0.01505
Sn5 -0.01090 -0.05365 0.01505
Sn6 -0.00442 -0.05542 -0.00291
Sn7 -0.00331 -0.05124 0.00190
Sn8 0.06011 -0.02954 -0.03190

strain yz +2%
b1 4×4×2 0.40528843 367.55069765 367.95598608
b2 4×4×2 -0.05304384 376.00000000 375.94695616
b3 4×4×2 0.00866419 378.00000000 378.00866419
stress -0.0253 -0.0247 -0.0456 1.2532 0.0043 0.0071
O1 0.18214 0.24930 -0.09564
O2 0.16158 0.04525 -0.04519
O3 0.17616 -0.24264 -0.08794
O4 0.14897 -0.03419 -0.03127
Si1 -0.18511 -0.01700 0.17522
Si2 -0.20107 0.01521 0.17522
Si3 -0.15960 0.04884 0.18256
Si4 -0.23362 -0.00290 0.06757
Si5 -0.11226 -0.27418 0.42435
Si6 -0.18019 0.01748 0.15457
Si7 -0.15967 -0.06502 0.18616
Si8 -0.20247 -0.02668 0.17823
Si9 -0.18374 0.00913 0.17365
Si10 -0.56877 0.01075 -0.37239
Si11 -0.17963 -0.02376 0.15799
Si12 -0.11444 0.24537 0.39770
Se1 0.10647 0.12751 -0.04227
Se2 0.07791 -0.13056 -0.05982
Se3 0.09479 -0.05920 -0.07764
Se4 0.10704 0.07329 -0.06712
Se5 0.12248 0.14163 -0.02172
Se6 0.09179 -0.14881 -0.06141
Se7 0.11364 -0.06438 -0.08020
Se8 0.11268 0.06853 -0.09118
Se9 0.10304 -0.15440 -0.06638
Se10 0.08094 -0.12617 -0.12773
Se11 0.10184 0.05106 -0.09173
Se12 0.10788 0.14916 -0.05050
Se13 0.10126 -0.12528 -0.01888
Se14 0.06729 -0.04373 -0.07751
Se15 0.09268 0.04100 -0.09021
Se16 0.10880 0.14012 -0.05200
Se17 0.08133 -0.08735 0.01499
Se18 0.08775 -0.04661 -0.06006
Se19 0.08387 0.08690 0.00655
Se20 0.10575 -0.13355 -0.04090
Se21 0.08448 -0.04244 -0.08550
Se22 0.07577 0.04439 -0.08273
Se23 0.10296 0.12897 -0.02871
Se24 0.10594 -0.14509 -0.03631
Se25 0.09119 -0.04682 -0.08669
Se26 0.09011 0.13678 -0.13936
Se27 0.10479 0.15839 -0.07803
Se28 0.10293 -0.06590 -0.08232
Se29 0.12451 0.07075 -0.08855
Se30 0.09288 0.15666 -0.07704
Se31 0.11984 -0.13997 -0.01067
Se32 0.09875 -0.07139 -0.05911
Se33 0.10391 0.05921 -0.08394
Se34 0.08299 0.14055 -0.06920
Se35 0.10359 -0.12396 -0.03126
Se36 0.09494 0.05091 -0.06698
Sn1 -0.19824 0.07963 0.04711
Sn2 -0.21180 0.05041 0.07712
Sn3 -0.22019 -0.03080 0.09113
Sn4 -0.22884 -0.01173 0.09206
Sn5 -0.22693 0.00595 0.09152
Sn6 -0.22073 0.02348 0.08654
Sn7 -0.21096 -0.05731 0.08196
Sn8 -0.19939 -0.08483 0.05388

strain yz -2%
b1 4×4×2 0.45833235 367.55069757 368.00902992
b2 4×4×2 0.05304384 376.00000000 376.05304384
b3 4×4×2 -0.00866420 378.00000000 377.99133580
stress -0.0253 -0.0247 -0.0456 -1.2532 0.0043 -0.0071
O1 -0.17616 -0.24263 0.08794
O2 -0.14897 -0.03419 0.03127
O3 -0.18214 0.24930 0.09565
O4 -0.16158 0.04525 0.04519
Si1 0.18374 0.00913 -0.17365
Si2 0.20247 -0.02668 -0.17823
Si3 0.15967 -0.06502 -0.18616
Si4 0.23362 -0.00290 -0.06757
Si5 0.11444 0.24537 -0.39770
Si6 0.17963 -0.02376 -0.15799
Si7 0.15960 0.04884 -0.18256
Si8 0.20107 0.01521 -0.17522
Si9 0.18511 -0.01700 -0.17522
Si10 0.56877 0.01075 0.37239
Si11 0.18019 0.01748 -0.15457
Si12 0.11226 -0.27418 -0.42435
Se1 -0.10359 -0.12396 0.03126
Se2 -0.08299 0.14055 0.06920
Se3 -0.10391 0.05921 0.08394
Se4 -0.09875 -0.07139 0.05911
Se5 -0.11984 -0.13997 0.01067
Se6 -0.09288 0.15666 0.07704
Se7 -0.12451 0.07075 0.08855
Se8 -0.10293 -0.06590 0.08232
Se9 -0.10479 0.15839 0.07803
Se10 -0.09011 0.13678 0.13936
Se11 -0.09119 -0.04682 0.08669
Se12 -0.10594 -0.14509 0.03631
Se13 -0.10296 0.12897 0.02872
Se14 -0.07577 0.04439 0.08273
Se15 -0.08448 -0.04244 0.08550
Se16 -0.10575 -0.13355 0.04090
Se17 -0.08387 0.08690 -0.00655
Se18 -0.09494 0.05091 0.06698
Se19 -0.08133 -0.08735 -0.01499
Se20 -0.10880 0.14012 0.05200
Se21 -0.09268 0.04100 0.09021
Se22 -0.06729 -0.04373 0.07751
Se23 -0.10126 -0.12528 0.01888
Se24 -0.10788 0.14916 0.05050
Se25 -0.10184 0.05106 0.09173
Se26 -0.08094 -0.12617 0.12773
Se27 -0.10304 -0.15440 0.06638
Se28 -0.11268 0.06853 0.09118
Se29 -0.11364 -0.06438 0.08020
Se30 -0.09179 -0.14881 0.06141
Se31 -0.12248 0.14163 0.02172
Se32 -0.10704 0.07329 0.06712
Se33 -0.09479 -0.05920 0.07764
Se34 -0.07791 -0.13056 0.05982
Se35 -0.10647 0.12751 0.04227
Se36 -0.08775 -0.04661 0.06006
Sn1 0.19939 -0.08483 -0.05388
Sn2 0.21096 -0.05731 -0.08196
Sn3 0.22073 0.02348 -0.08654
Sn4 0.22693 0.00595 -0.09152
Sn5 0.22884 -0.01173 -0.09206
Sn6 0.22019 -0.03080 -0.09113
Sn7 0.21180 0.05041 -0.07712
Sn8 0.19824 0.07963 -0.04711

strain xz +2%
b1 4×4×2 0.34521478 367.55069761 367.89591239
b2 4×4×2 0.00000000 376.00000000 376.00000000
b3 4×4×2 -0.00000000 378.00000000 378.00000000
stress 0.2112 -0.0191 -0.2855 0.0000 1.0966 0.0000
O1 0.30285 0.17085 -0.11366
O2 -0.11653 0.14866 -0.26732
O3 -0.30285 0.17085 0.11366
O4 0.11653 0.14866 0.26732
Si1 -0.01499 -0.19507 -0.01125
Si2 -0.01015 -0.20064 0.01520
Si3 0.00960 -0.15921 0.04170
Si4 0.00000 -0.22891 0.00000
Si5 0.03957 -0.13236 -0.05722
Si6 -0.01446 -0.19162 0.00444
Si7 -0.00960 -0.15921 -0.04170
Si8 0.01015 -0.20064 -0.01520
Si9 0.01499 -0.19507 0.01125
Si10 0.00000 -0.52287 0.00000
Si11 0.01446 -0.19162 -0.00444
Si12 -0.03957 -0.13236 0.05722
Se1 0.18695 0.10380 0.01041
Se2 -0.16914 0.07226 -0.04571
Se3 -0.03343 0.10577 0.19210
Se4 0.00465 0.10575 -0.18898
Se5 0.19567 0.11360 0.00874
Se6 -0.13939 0.08992 -0.02159
Se7 -0.00103 0.11159 0.18635
Se8 0.02612 0.11476 -0.18587
Se9 -0.19166 0.09680 0.00376
Se10 -0.02783 0.08331 0.14009
Se11 0.02336 0.09633 -0.19782
Se12 0.17493 0.10816 0.01935
Se13 -0.18164 0.09509 0.00699
Se14 0.00150 0.08755 0.19578
Se15 0.05650 0.08607 -0.19315
Se16 0.19248 0.10907 0.02350
Se17 -0.19377 0.08709 0.03849
Se18 -0.00710 0.09752 0.19702
Se19 0.19377 0.08709 -0.03849
Se20 -0.19248 0.10907 -0.02350
Se21 -0.05650 0.08607 0.19315
Se22 -0.00150 0.08755 -0.19578
Se23 0.18164 0.09509 -0.00699
Se24 -0.17493 0.10816 -0.01935
Se25 -0.02336 0.09633 0.19782
Se26 0.02783 0.08331 -0.14009
Se27 0.19166 0.09680 -0.00376
Se28 -0.02612 0.11476 0.18587
Se29 0.00103 0.11159 -0.18635
Se30 0.13939 0.08992 0.02159
Se31 -0.19567 0.11360 -0.00874
Se32 -0.00465 0.10575 0.18898
Se33 0.03343 0.10577 -0.19210
Se34 0.16914 0.07226 0.04571
Se35 -0.18695 0.10380 -0.01041
Se36 0.00710 0.09752 -0.19702
Sn1 -0.00042 -0.18998 0.11539
Sn2 -0.08366 -0.20420 -0.00637
Sn3 0.03241 -0.21541 -0.01277
Sn4 0.00498 -0.21958 -0.01387
Sn5 -0.00498 -0.21958 0.01387
Sn6 -0.03241 -0.21541 0.01277
Sn7 0.08366 -0.20420 0.00637
Sn8 0.00042 -0.18998 -0.11539

strain xz -2%
b1 4×4×2 0.51796686 367.55069761 368.06866446
b2 4×4×2 0.00000000 376.00000000 376.00000000
b3 4×4×2 -0.00000000 378.00000000 378.00000000
stress -0.2643 -0.0346 0.2329 0.0000 -1.0966 0.0000
O1 -0.28903 -0.15943 0.10767
O2 0.11967 -0.15961 0.28087
O3 0.28903 -0.15943 -0.10767
O4 -0.11967 -0.15961 -0.28087
Si1 0.01667 0.19478 0.01230
Si2 0.00862 0.20078 -0.01573
Si3 -0.01954 0.15464 -0.03982
Si4 0.00000 0.22978 0.00000
Si5 -0.03959 0.13643 0.04779
Si6 0.01470 0.19261 -0.00332
Si7 0.01954 0.15464 0.03982
Si8 -0.00862 0.20078 0.01573
Si9 -0.01667 0.19478 -0.01230
Si10 0.00000 0.52334 0.00000
Si11 -0.01470 0.19261 0.00332
Si12 0.03959 0.13643 -0.04779
Se1 -0.19243 -0.10469 -0.02101
Se2 0.17564 -0.07218 0.05282
Se3 0.02170 -0.10615 -0.18754
Se4 0.01068 -0.10543 0.18672
Se5 -0.19976 -0.11493 -0.01858
Se6 0.14425 -0.09158 0.02611
Se7 -0.01116 -0.11206 -0.18429
Se8 -0.01455 -0.11428 0.18003
Se9 0.19506 -0.09759 0.00603
Se10 0.02386 -0.08123 -0.13654
Se11 -0.01199 -0.09582 0.19391
Se12 -0.18009 -0.10985 -0.02895
Se13 0.18489 -0.09410 0.00345
Se14 -0.01532 -0.08883 -0.19454
Se15 -0.04844 -0.08614 0.18569
Se16 -0.19864 -0.10886 -0.03370
Se17 0.19026 -0.08730 -0.02362
Se18 -0.00411 -0.09749 -0.19299
Se19 -0.19026 -0.08730 0.02362
Se20 0.19864 -0.10886 0.03370
Se21 0.04844 -0.08614 -0.18569
Se22 0.01532 -0.08883 0.19454
Se23 -0.18489 -0.09410 -0.00345
Se24 0.18009 -0.10985 0.02895
Se25 0.01199 -0.09582 -0.19391
Se26 -0.02386 -0.08123 0.13654
Se27 -0.19506 -0.09759 -0.00603
Se28 0.01455 -0.11428 -0.18003
Se29 0.01116 -0.11206 0.18429
Se30 -0.14425 -0.09158 -0.02611
Se31 0.19976 -0.11493 0.01858
Se32 -0.01068 -0.10543 -0.18672
Se33 -0.02170 -0.10615 0.18754
Se34 -0.17564 -0.07218 -0.05282
Se35 0.19243 -0.10469 0.02101
Se36 0.00411 -0.09749 0.19299
Sn1 -0.01297 0.18960 -0.11020
Sn2 0.08678 0.20607 0.01473
Sn3 -0.03404 0.21609 0.00952
Sn4 -0.00519 0.21999 0.01322
Sn5 0.00519 0.21999 -0.01322
Sn6 0.03404 0.21609 -0.00952
Sn7 -0.08678 0.20607 -0.01473
Sn8 0.01297 0.18960 0.11020

strain xy +2%
b1 4×4×2 0.42225582 367.55069762 367.97295345
b2 4×4×2 -0.01823632 376.00000000 375.98176368
b3 4×4×2 -0.02605491 378.00000000 377.97394509
stress -0.0466 -0.0243 -0.0251 0.0070 -0.0057 1.2599
O1 0.02578 0.01884 0.15647
O2 0.09360 -0.24259 0.17382
O3 0.03820 -0.02487 0.17361
O4 0.08917 0.23698 0.16847
Si1 -0.18097 0.02708 -0.17748
Si2 -0.17706 -0.00650 -0.19983
Si3 -0.38770 -0.21274 -0.14354
Si4 -0.07185 0.00365 -0.23158
Si5 -0.19194 -0.04180 -0.13542
Si6 -0.17991 0.02897 -0.18637
Si7 -0.41272 0.23716 -0.14233
Si8 -0.17739 0.01884 -0.19861
Si9 -0.17890 -0.01752 -0.17858
Si10 0.36811 -0.01015 -0.57235
Si11 -0.17886 -0.01791 -0.18420
Si12 -0.19690 0.05544 -0.13637
Se1 0.07873 0.06147 0.09792
Se2 0.08726 -0.03486 0.08106
Se3 0.03713 0.13414 0.10416
Se4 0.02268 -0.11744 0.11173
Se5 0.09141 0.04624 0.10535
Se6 0.12941 -0.12218 0.09469
Se7 -0.00584 0.13077 0.11908
Se8 0.04789 -0.14584 0.11269
Se9 0.08040 -0.05356 0.09254
Se10 0.05979 0.15705 0.08750
Se11 0.04043 -0.13852 0.10515
Se12 0.09439 0.07224 0.10104
Se13 0.09369 -0.06653 0.10547
Se14 0.02501 0.09044 0.08182
Se15 0.06417 -0.13611 0.09481
Se16 0.08140 0.05625 0.09980
Se17 0.09675 -0.06868 0.07557
Se18 0.06214 0.15107 0.10303
Se19 0.09019 0.06498 0.06859
Se20 0.08832 -0.05787 0.10719
Se21 0.05549 0.12617 0.09074
Se22 0.03658 -0.09394 0.08593
Se23 0.08511 0.06083 0.09611
Se24 0.10306 -0.07740 0.10995
Se25 0.02801 0.13441 0.10103
Se26 0.07647 -0.16411 0.08854
Se27 0.07336 0.04742 0.08602
Se28 0.03369 0.14048 0.11026
Se29 0.00467 -0.13261 0.12115
Se30 0.11665 0.11328 0.08568
Se31 0.09801 -0.05212 0.11516
Se32 0.01080 0.11617 0.10871
Se33 0.05022 -0.14052 0.10873
Se34 0.08157 0.03755 0.07252
Se35 0.08676 -0.06418 0.10459
Se36 0.07426 -0.15577 0.10514
Sn1 -0.08417 -0.07366 -0.19843
Sn2 -0.08439 0.04345 -0.21445
Sn3 -0.06790 -0.03001 -0.22277
Sn4 -0.09085 0.02050 -0.22701
Sn5 -0.08806 -0.01223 -0.22713
Sn6 -0.07094 0.03410 -0.22510
Sn7 -0.08203 -0.03530 -0.21466
Sn8 -0.09238 0.08154 -0.19560

strain xy -2%
b1 4×4×2 0.44049221 367.55069756 367.99118977
b2 4×4×2 0.01823632 376.00000000 376.01823632
b3 4×4×2 0.02605492 378.00000000 378.02605492
stress -0.0466 -0.0243 -0.0251 -0.0070 -0.0057 -1.2599
O1 -0.03820 -0.02487 -0.17360
O2 -0.08917 0.23698 -0.16847
O3 -0.02578 0.01884 -0.15646
O4 -0.09360 -0.24259 -0.17382
Si1 0.17890 -0.01752 0.17858
Si2 0.17739 0.01884 0.19861
Si3 0.41272 0.23716 0.14233
Si4 0.07185 0.00365 0.23158
Si5 0.19690 0.05544 0.13637
Si6 0.17886 -0.01791 0.18420
Si7 0.38770 -0.21274 0.14354
Si8 0.17706 -0.00650 0.19983
Si9 0.18097 0.02708 0.17748
Si10 -0.36811 -0.01015 0.57235
Si11 0.17991 0.02897 0.18637
Si12 0.19194 -0.04180 0.13542
Se1 -0.08676 -0.06418 -0.10459
Se2 -0.08157 0.03755 -0.07252
Se3 -0.05022 -0.14052 -0.10873
Se4 -0.01080 0.11617 -0.10871
Se5 -0.09801 -0.05212 -0.11516
Se6 -0.11665 0.11328 -0.08568
Se7 -0.00467 -0.13261 -0.12115
Se8 -0.03369 0.14048 -0.11026
Se9 -0.07337 0.04742 -0.08602
Se10 -0.07647 -0.16411 -0.08854
Se11 -0.02801 0.13442 -0.10103
Se12 -0.10306 -0.07740 -0.10995
Se13 -0.08510 0.06083 -0.09611
Se14 -0.03658 -0.09394 -0.08593
Se15 -0.05549 0.12617 -0.09074
Se16 -0.08832 -0.05787 -0.10719
Se17 -0.09019 0.06498 -0.06859
Se18 -0.07426 -0.15577 -0.10514
Se19 -0.09675 -0.06868 -0.07557
Se20 -0.08140 0.05625 -0.09980
Se21 -0.06417 -0.13611 -0.09481
Se22 -0.02501 0.09044 -0.08182
Se23 -0.09369 -0.06653 -0.10547
Se24 -0.09439 0.07224 -0.10104
Se25 -0.04043 -0.13852 -0.10515
Se26 -0.05979 0.15705 -0.08750
Se27 -0.08040 -0.05356 -0.09254
Se28 -0.04789 -0.14584 -0.11269
Se29 0.00584 0.13076 -0.11908
Se30 -0.12941 -0.12218 -0.09469
Se31 -0.09141 0.04624 -0.10535
Se32 -0.02268 -0.11744 -0.11173
Se33 -0.03713 0.13414 -0.10416
Se34 -0.08726 -0.03486 -0.08106
Se35 -0.07873 0.06148 -0.09792
Se36 -0.06214 0.15107 -0.10303
Sn1 0.09238 0.08154 0.19560
Sn2 0.08203 -0.03530 0.21466
Sn3 0.07094 0.03410 0.22510
Sn4 0.08806 -0.01223 0.22713
Sn5 0.09085 0.02050 0.22701
Sn6 0.06790 -0.03001 0.22277
Sn7 0.08439 0.04345 0.21445
Sn8 0.08417 -0.07366 0.19843
```

A change of one cycle is a polarisation of one electron's charge times that vector over the volume. For the strain xz the phases change by -0.17275, 0.00000, 0.00000 over 4%. Multiplying by the unstrained vectors, dividing by 1606.03 Å³ and by the strain, and taking 1 e/Å² as 16.022 C/m² gives 0.000, 0.404, 0.000 C/m² along x, y and z. Here and below a 3×6 matrix has the polarisation along x, y and z as rows and the strains xx, yy, zz, yz, xz and xy as columns. With the atoms held, and averaged over the symmetry, the piezoelectric tensor e in C/m² is:

```
 0.000   0.000   0.000   0.245   0.000   0.083
 0.160  -0.001  -0.160   0.000   0.404   0.000
 0.000   0.000   0.000  -0.080   0.000   0.241
```

Real atoms don't stay put. The strain's forces on them, Λ, shift them by Φ⁻¹Λ, where Φ is the force constants, and the Born charges turn those shifts into a polarisation. The shifts, in Å for a strain of 1, are the following for one atom of each site, along x, y and z:

| Site | xx | yy | zz | yz | xz | xy |
| --- | --- | --- | --- | --- | --- | --- |
| O1 | -0.28 0.93 1.10 | 0.64 -0.24 1.75 | 0.04 -0.53 0.99 | -0.38 1.45 -0.77 | 0.33 0.26 -0.47 | 0.22 0.28 0.99 |
| O2 | -1.53 0.83 0.39 | -1.77 0.15 0.67 | -0.44 -0.62 -0.70 | 1.25 0.17 -0.23 | -0.36 0.22 -0.38 | 0.76 -1.62 -0.96 |
| Si1 | 0.38 -0.69 0.45 | 0.26 -0.21 0.16 | 0.06 0.70 0.46 | -0.03 -0.21 0.42 | -0.09 -0.07 0.21 | -1.01 0.23 0.20 |
| Si2 | 0.95 -0.45 0.12 | 0.47 0.01 0.19 | -0.67 0.46 0.14 | 0.21 -0.20 0.37 | -0.54 -0.20 -0.60 | -0.21 0.04 0.27 |
| Si3 | -0.42 -0.28 0.28 | 0.04 -0.15 0.54 | -0.17 -0.07 -0.33 | 0.33 0.25 -0.22 | 0.21 0.13 -0.52 | -0.25 -0.26 0.45 |
| Si4 | 0.00 0.29 0.00 | 0.00 -0.08 0.00 | 0.00 -0.63 0.00 | -0.36 0.00 -0.31 | 0.00 -0.46 0.00 | 0.03 0.00 -0.23 |
| Si5 | 0.15 0.00 -0.16 | -0.61 0.27 0.04 | 0.52 0.38 -0.87 | 0.40 -0.09 0.46 | -0.33 0.14 -0.25 | 0.24 -0.40 -0.10 |
| Si6 | -0.56 -0.64 0.03 | -0.41 -0.01 0.27 | 0.10 0.50 0.04 | 0.14 0.47 0.60 | 0.37 -0.07 0.20 | -0.55 -0.03 0.31 |
| Si10 | 0.00 0.96 0.00 | 0.00 -0.04 0.00 | 0.00 -0.68 0.00 | 0.29 0.00 -0.65 | 0.00 0.11 0.00 | 0.61 0.00 -0.12 |
| Se1 | 1.62 -0.53 0.74 | 0.22 0.05 0.70 | -0.30 0.46 2.23 | -0.17 1.21 0.12 | 0.70 0.33 0.13 | -0.55 0.87 0.25 |
| Se2 | 0.28 1.66 -2.38 | -0.14 0.48 -1.15 | 0.84 0.58 -2.00 | -0.03 -1.36 0.78 | -0.88 0.32 -0.57 | 0.16 -1.28 0.71 |
| Se3 | 1.80 -0.13 0.48 | 0.88 0.02 0.01 | 0.88 -0.03 -0.12 | 0.16 -1.26 0.26 | -0.43 0.14 0.85 | -0.54 1.41 0.26 |
| Se4 | -2.45 -0.26 -0.28 | -0.88 -0.15 0.42 | 0.13 0.96 1.83 | 0.31 1.80 0.63 | 0.57 0.18 -0.58 | -0.28 -1.56 0.15 |
| Se5 | -1.06 1.02 0.74 | -1.14 0.89 0.71 | 0.61 0.56 0.91 | -0.32 1.85 0.37 | 1.61 -0.05 0.42 | 1.19 -0.39 0.06 |
| Se6 | -1.02 0.09 -0.44 | -0.15 0.19 -0.38 | -0.74 -0.80 -1.31 | 0.14 -1.24 -0.15 | -0.35 0.01 -0.41 | 0.47 -0.53 0.10 |
| Se7 | 2.04 -0.31 0.08 | 1.28 -0.01 0.02 | 0.16 0.43 -0.66 | 0.28 -0.28 -0.62 | -0.22 0.31 0.24 | 0.17 1.31 0.15 |
| Se8 | -1.75 0.05 0.20 | -0.34 -0.33 0.25 | -0.29 0.43 1.44 | 0.02 0.81 0.19 | 0.43 0.29 -0.27 | -0.72 -1.08 0.09 |
| Se9 | 0.06 0.30 -0.30 | 0.03 -0.15 -0.40 | -0.06 -0.53 -1.72 | -0.09 -1.56 -0.21 | -0.83 0.08 0.07 | -0.21 -0.08 0.20 |
| Se10 | 1.98 1.15 -0.20 | 0.15 -0.22 -0.34 | 0.63 -0.45 -0.78 | 0.16 -0.57 -0.71 | -0.16 -0.26 0.57 | 0.32 0.92 0.25 |
| Se11 | -1.22 -0.59 -0.65 | -0.72 -0.89 -0.61 | -1.49 -0.83 0.26 | 0.23 -0.18 -0.55 | -0.20 -0.14 -1.35 | -0.56 -1.58 -0.45 |
| Se12 | 1.20 -0.02 0.41 | 0.44 0.41 0.21 | -0.33 -0.47 2.44 | 0.02 0.85 0.25 | 0.37 0.02 0.21 | 0.10 0.76 0.04 |
| Se13 | -1.71 -0.35 -1.06 | -0.46 0.05 -1.28 | 1.03 0.17 -2.09 | -0.05 -1.28 -0.14 | -0.07 0.25 0.51 | 0.74 -0.08 0.38 |
| Se14 | 1.78 -1.26 0.83 | 0.23 -0.54 0.59 | 0.88 1.24 -2.70 | 0.00 -0.15 -0.38 | -0.10 0.53 0.58 | -0.07 2.01 -1.03 |
| Se15 | -1.19 -0.47 0.10 | -0.93 -0.43 0.10 | -2.01 -0.98 -0.13 | 1.01 1.02 -0.25 | 0.64 0.74 -0.95 | -0.19 -1.15 0.39 |
| Se16 | 0.24 -0.29 0.82 | -0.26 -0.03 0.74 | 0.20 -0.09 1.25 | 0.37 1.35 0.15 | 0.92 0.39 0.52 | -0.14 0.73 0.40 |
| Se17 | -2.37 -1.37 -0.04 | 0.54 0.81 -0.23 | 0.48 0.62 -1.76 | -0.79 -2.16 0.25 | -0.56 0.49 -0.55 | 0.46 -0.80 0.13 |
| Se18 | 1.48 0.28 0.08 | 0.27 0.13 0.03 | 0.56 -0.69 -0.35 | 0.16 -0.32 0.13 | 0.09 0.07 0.88 | -0.05 1.27 0.23 |
| Sn1 | 0.61 0.74 -0.84 | -0.79 0.29 -0.06 | 0.30 -0.44 0.02 | -0.85 0.18 0.05 | -0.14 -1.11 0.61 | 0.45 -0.59 -0.79 |
| Sn2 | 0.59 0.11 0.19 | 0.15 -0.26 0.56 | -1.09 -0.35 0.06 | -0.72 0.20 -0.32 | -0.45 -0.85 -0.46 | 0.16 -0.10 -0.68 |
| Sn3 | 0.36 0.16 -0.15 | 0.33 0.33 -0.41 | -0.24 0.09 1.19 | -0.97 -0.46 0.05 | -0.11 -1.09 0.12 | 0.03 0.01 -1.00 |
| Sn4 | -0.33 -0.32 0.16 | 0.16 -0.41 0.15 | 0.47 -0.05 -0.11 | -0.76 0.31 -0.03 | 0.31 -0.88 0.22 | -0.48 0.20 -0.82 |

They add this to e, in C/m²:

```
 0.000   0.000   0.000  -0.295   0.000  -0.137
-0.192  -0.006   0.187   0.000  -0.589   0.000
 0.000   0.000   0.000   0.114   0.000  -0.288
```

So the whole tensor is:

```
 0.000   0.000   0.000  -0.050   0.000  -0.054
-0.032  -0.007   0.027   0.000  -0.185   0.000
 0.000   0.000   0.000   0.034   0.000  -0.047
```

Its largest entry has a size of 0.18 ± 0.01 C/m². Worked out again, it changes by 0.001 with every frequency raised by 0.03%, as the tests moved the first frozen mode, with its noise added in quadrature.

The same shifts lower the elastic constants by ΛᵀΦ⁻¹Λ/V, from a mean of 102.3 GPa for C₁₁, C₂₂ and C₃₃ with the atoms held to 40.9. At zero field, in GPa, they are:

```
40.4  22.8   7.4   0.0  -2.7   0.0
22.8  43.2  22.8   0.0   0.2   0.0
 7.4  22.8  39.2   0.0   2.0   0.0
 0.0   0.0   0.0  23.0   0.0   0.5
-2.7   0.2   2.0   0.0  13.7   0.0
 0.0   0.0   0.0   0.5   0.0  23.8
```

The response to a stress is d = e C⁻¹, in pC/N:

```
  0.00    0.00    0.00   -2.14    0.00   -2.22
 -2.12    0.07    1.79    0.00  -14.19    0.00
  0.00    0.00    0.00    1.52    0.00   -2.02
```

Over all directions, the largest longitudinal coefficient, the charge on two faces for a force across them, is 4.0 ± 0.1 pC/N, along (0.68, -0.58, 0.44). Worked out again, it changes by 0.03 with every frequency raised by 0.03%, as the tests moved the first frozen mode, with its noise added in quadrature; by 0.01 with the Born charges raised by the program's estimate of their error. In quadrature those give 0.03. The strained cells' mesh, cutoff and step weren't tested, and aren't in these error bars. In Kelvin's form, which doubles the shear constants, the lowest eigenvalue of the elastic constants is 12.9 GPa.

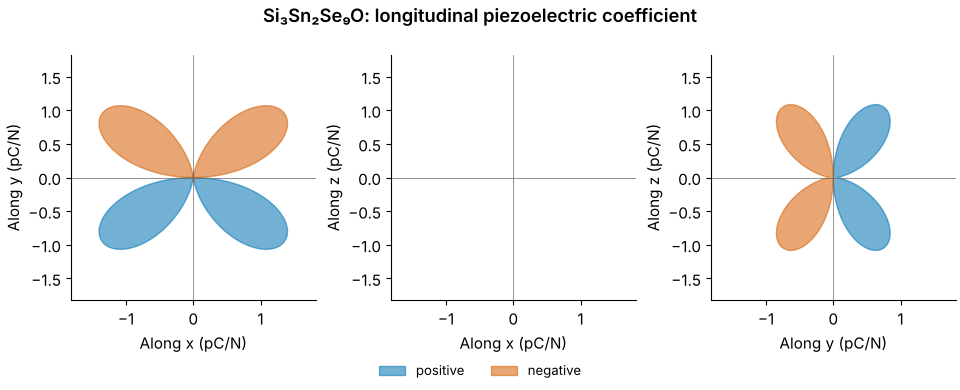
The longitudinal piezoelectric coefficient of polymorph F2 of Si3Sn2Se9O in the three Cartesian planes. The distance from the centre is its size along that direction, and the colour its sign. A plane that looks empty has almost none.

## Polarisation

The point group 2 is polar. A polarisation has a meaning only against a non-polar reference, and the nearest centrosymmetric arrangement that was found in this cell needs an atom to move by 1.92 Å, so none is given.

## Second harmonics

Third-order perturbation theory in r²SCAN gives the electrons' static second-order susceptibility, half of which is the second-harmonic tensor. In pm/V, with the harmonic's polarisation as rows and the pump's pairs xx, yy, zz, yz, xz and xy as columns, it returned the susceptibility:

```
  0.0000    0.0000    0.0000  -95.4047    0.0000   -5.4741
 -5.4741   -3.1428    9.1913    0.0000  -95.4047    0.0000
  0.0000    0.0000    0.0000    9.1913    0.0000  -95.4047
```

Halved and averaged over the symmetry, that is:

```
  0.000    0.000    0.000  -47.702    0.000   -2.737
 -2.737   -1.571    4.596    0.000  -47.702    0.000
  0.000    0.000    0.000    4.596    0.000  -47.702
```

The largest static second-harmonic coefficient is d₁₄ = -47.702 ± 0.007 pm/V, and the root mean square for a powder is 40.4. That error bar is the program's own estimate, and leaves out the cutoff and the relaxation's tolerance, which can matter more. These are the limits at long wavelength. The indices' dispersion, which decides whether the phases can be matched, isn't included.

The error bars are numerical, and rounded up. They leave out the functional's own error, which is usually the larger, and all effects of temperature.

These are this log's own runs. The modes and the unstrained crystal's tensors are from those of the earlier logs, whose wall times name their builds.

```
Our DFT code, r²SCAN+rVV10, the stress and forces of a strained cell: 60 atoms (C2 at rest), 4×4×2 k-points, 500 eV, 58 s (median of 12 runs) on one NVIDIA H100 GPU
```

## Limits

All values are at 0 K, for a single domain.
